# Phonon polaritons: Cs8Na8LiGaCuAgCl20, polymorph F2

The nominal charges in Cs8Na8LiGaCuAgCl20 are Cs +1, Na +1, Li +1, Ga +1, Cu +1, Ag +1 and Cl -1.

The state of this polymorph that was run is F2-1.

The modes are from r²SCAN+rVV10, and the response to a field from r²SCAN, in our DFT code.

Light and a polar vibration of the same frequency mix into a phonon polariton. Its wave vector is k = 2πν√ε(ν), where ε(ν) is ε∞ plus each mode's S/(ν₀² − ν²). The strengths S follow from the Born charges and the modes, and are printed in the log of the infrared spectrum.

With ε∞ of 2.622, 2.645 and 2.636 along x, y and z, and without damping, these give the following. A dash marks a negative permittivity, at which no wave travels. Only the diagonal is used, which is approximate in a crystal of this low symmetry.

| cm⁻¹ | ε xx | ε yy | ε zz | k/2π along x, y, z's fields (cm⁻¹) |
| --- | --- | --- | --- | --- |
| 5.4 | 7.52 | 5.60 | 5.90 | 15 13 13 |
| 10.4 | 7.62 | 5.65 | 5.94 | 29 25 25 |
| 15.4 | 7.81 | 5.73 | 6.02 | 43 37 38 |
| 20.4 | 8.18 | 5.92 | 6.17 | 58 50 51 |
| 25.4 | 9.28 | 9.93 | 8.91 | 77 80 76 |
| 30.4 | 9.37 | 5.98 | 6.39 | 93 74 77 |
| 35.4 | 6.11 | 6.00 | 6.29 | 87 87 89 |
| 40.4 | 8.16 | 6.03 | 6.90 | 115 99 106 |
| 45.4 | 2.30 | 5.62 | 5.63 | 69 108 108 |
| 50.4 | 4.08 | 5.63 | 6.80 | 102 120 131 |
| 55.4 | 10.71 | 7.13 | 6.66 | 181 148 143 |
| 60.4 | 9.17 | 4.42 | 7.05 | 183 127 160 |
| 65.4 | 2.33 | 5.86 | 7.45 | 100 158 179 |
| 70.4 | 45.57 | 14.02 | 10.52 | 475 264 228 |
| 75.4 | 8.93 | 6.32 | 4.85 | 225 189 166 |
| 80.4 | 3.25 | 4.45 | 3.25 | 145 170 145 |
| 85.4 | -0.12 | 7.07 | 7.62 | – 227 236 |
| 90.4 | 15.30 | 50.05 | 22.02 | 354 640 424 |
| 95.4 | 10.19 | 1.82 | -1.68 | 305 129 – |
| 100.4 | 154.98 | 12.69 | 32.81 | 1250 358 575 |
| 105.4 | 0.27 | 0.70 | 1.28 | 55 88 119 |
| 110.4 | 0.85 | 5.37 | 1.62 | 102 256 141 |
| 115.4 | 1.92 | -24.03 | -29.00 | 160 – – |
| 120.4 | 6.72 | 16.65 | 9.90 | 312 491 379 |
| 125.4 | 4.97 | -0.92 | 1.42 | 279 – 150 |
| 130.4 | -14.04 | 1.12 | -0.76 | – 138 – |
| 135.4 | 4.63 | 4.31 | 2.19 | 291 281 200 |
| 140.4 | -40.20 | 3.27 | 5.27 | – 254 322 |
| 145.4 | 1.95 | 3.38 | 3.27 | 203 267 263 |
| 150.4 | -25.32 | 4.92 | 5.25 | – 334 345 |
| 155.4 | -0.16 | 5.87 | 5.87 | – 377 377 |
| 160.4 | 39.28 | 3.53 | 16.20 | 1005 302 646 |
| 165.4 | 25.87 | 8.54 | 25.62 | 841 483 837 |
| 170.4 | -4.51 | 8.07 | -5.39 | – 484 – |
| 175.4 | -4.31 | -9.65 | -4.45 | – – – |
| 180.4 | -1.99 | 1.96 | -0.07 | – 252 – |
| 185.4 | 2.25 | 8.92 | 3.92 | 278 554 367 |
| 190.4 | 10.73 | 43.13 | 12.83 | 624 1250 682 |
| 195.4 | -1.57 | 90.41 | 2.51 | – 1858 309 |
| 200.4 | -1.42 | 3.89 | 2.87 | – 395 339 |
| 205.4 | -4.04 | 0.81 | 1.27 | – 185 232 |
| 210.4 | -0.58 | 6.71 | 0.55 | – 545 156 |
| 215.4 | -0.27 | -1.98 | 2.79 | – – 360 |
| 220.4 | 0.27 | 4.74 | 1.95 | 114 480 308 |
| 225.4 | 0.56 | -0.02 | 3.79 | 169 – 439 |
| 230.4 | 0.79 | 0.77 | -4.09 | 205 202 – |
| 235.4 | 1.09 | 3.76 | 5.41 | 246 457 547 |
| 240.4 | 1.13 | 0.46 | -1.94 | 256 163 – |
| 245.4 | 1.39 | 2.82 | 0.74 | 290 412 210 |
| 250.4 | 1.21 | -1.65 | -1.02 | 275 – – |
| 255.4 | 1.47 | 0.72 | 0.40 | 309 217 161 |
| 260.4 | 1.62 | 1.50 | 0.89 | 331 319 246 |
| 265.4 | 1.72 | 1.39 | 1.08 | 348 313 276 |
| 270.4 | 1.87 | 2.05 | 1.39 | 369 388 319 |
| 275.4 | 2.03 | 2.81 | 1.71 | 392 462 360 |
| 280.4 | 2.30 | 5.49 | 2.55 | 426 657 448 |
| 285.4 | 2.88 | -2.08 | 0.88 | 484 – 268 |
| 290.4 | 2.27 | 0.38 | 1.08 | 437 178 302 |
| 295.4 | 3.23 | 1.43 | 1.44 | 531 354 354 |
| 300.4 | 17.93 | 7.56 | 1.93 | 1272 826 417 |
| 305.4 | -0.19 | 0.57 | 1.64 | – 230 391 |
| 310.4 | 0.91 | 1.14 | 1.75 | 295 331 411 |
| 315.4 | 1.27 | 1.38 | 1.84 | 356 371 428 |
| 320.4 | 1.47 | 1.54 | 1.91 | 388 398 443 |
| 325.4 | 1.60 | 1.66 | 1.98 | 411 420 458 |
| 330.4 | 1.69 | 1.77 | 2.04 | 429 439 472 |
| 335.4 | 1.76 | 1.86 | 2.10 | 445 457 487 |
| 340.4 | 1.83 | 1.94 | 2.17 | 460 474 501 |
| 345.4 | 1.88 | 2.02 | 2.24 | 474 491 517 |
| 350.4 | 1.93 | 2.11 | 2.32 | 487 509 534 |
| 355.4 | 1.98 | 2.21 | 2.43 | 500 529 554 |
| 360.4 | 2.03 | 2.36 | 2.59 | 514 554 580 |
| 365.4 | 2.10 | 2.63 | 2.90 | 530 592 623 |
| 370.4 | 2.30 | 3.67 | 4.19 | 562 710 758 |
| 375.4 | 1.73 | 0.13 | -0.23 | 494 135 – |
| 380.4 | 2.00 | 1.61 | 1.60 | 538 483 482 |
| 385.4 | 2.08 | 1.95 | 2.02 | 556 538 548 |
| 390.4 | 2.16 | 2.21 | 2.33 | 574 580 596 |
| 395.4 | 2.30 | 2.68 | 2.94 | 600 647 678 |
| 400.4 | -2.06 | -12.21 | -16.63 | – – – |
| 405.4 | 1.92 | 1.32 | 1.13 | 561 465 430 |
| 410.4 | 2.04 | 1.69 | 1.61 | 585 534 520 |
| 415.4 | 2.09 | 1.84 | 1.79 | 600 563 556 |
| 420.4 | 2.12 | 1.92 | 1.90 | 612 583 579 |
| 425.4 | 2.14 | 1.98 | 1.96 | 623 599 596 |
| 430.4 | 2.16 | 2.03 | 2.02 | 633 613 611 |
| 435.4 | 2.18 | 2.06 | 2.06 | 643 626 625 |
| 440.4 | 2.20 | 2.09 | 2.09 | 653 637 637 |
| 445.4 | 2.21 | 2.12 | 2.12 | 663 649 648 |
| 450.4 | 2.23 | 2.14 | 2.14 | 672 660 660 |
| 455.4 | 2.24 | 2.17 | 2.17 | 681 670 670 |
| 460.4 | 2.25 | 2.18 | 2.19 | 691 680 681 |
| 465.4 | 2.26 | 2.20 | 2.20 | 700 690 691 |
| 470.4 | 2.27 | 2.22 | 2.22 | 709 700 701 |
| 475.4 | 2.28 | 2.23 | 2.23 | 718 710 711 |
| 480.4 | 2.29 | 2.24 | 2.25 | 727 720 720 |
| 485.4 | 2.30 | 2.26 | 2.26 | 736 729 730 |
| 490.4 | 2.31 | 2.27 | 2.27 | 745 739 739 |
| 495.4 | 2.31 | 2.28 | 2.28 | 754 748 749 |
| 500.4 | 2.32 | 2.29 | 2.29 | 762 757 758 |
| 505.4 | 2.33 | 2.30 | 2.30 | 771 767 767 |

Where some of the whole tensor's principal values are negative and others positive the crystal is hyperbolic, and guides light on cones. These are the ranges over which the number of negative values stays the same, leaving out those narrower than 3 cm⁻¹:

| From (cm⁻¹) | To (cm⁻¹) | Signs |
| --- | --- | --- |
| 182 | 186 | one principal value negative |
| 200 | 203 | one principal value negative |
| 214 | 218 | one principal value negative |
| 222 | 229 | one principal value negative |
| 229 | 234 | one principal value negative |
| 237 | 244 | one principal value negative |
| 248 | 259 | one principal value negative |
| 283 | 287 | one principal value negative |
| 287 | 291 | one principal value negative |
| 301 | 308 | one principal value negative |
| 373 | 378 | one principal value negative |
| 400 | 404 | one principal value negative |

A flat face binds a surface polariton near where ε rises through −1, and a small sphere resonates where it rises through −2. Taking each axis as if it were isotropic, and leaving out crossings that lie within 1 cm⁻¹ of a mode with strength along that axis:

| Axis | ε = −1 (cm⁻¹) | ε = −2 (cm⁻¹) |
| --- | --- | --- |
| x | 85, 132, 155, 171, 176, 192, 201, 209, 304 | 85, 132, 154, 171, 176, 180, 192, 303 |
| y | 122, 128, 176, 179, 197, 209, 216, 223, 239, 251, 288, 303, 375, 401 | 122, 176, 192, 197, 209, 215, 222, 238, 250, 285, 302, 374 |
| z | 164, 171, 176, 180, 192, 210, 232, 242, 250, 375, 402 | 164, 171, 176, 179, 209, 231, 240, 250, 375, 401 |

With a break of under 0.5 cm⁻¹ taken as none, the widest band in which ε is under −1 is 204.1–209.4 cm⁻¹ along x, 211.7–216.2 cm⁻¹ along y and 237.0–241.7 cm⁻¹ along z. Such a band can end within 1 cm⁻¹ of a mode, and so at a crossing that the table leaves out.

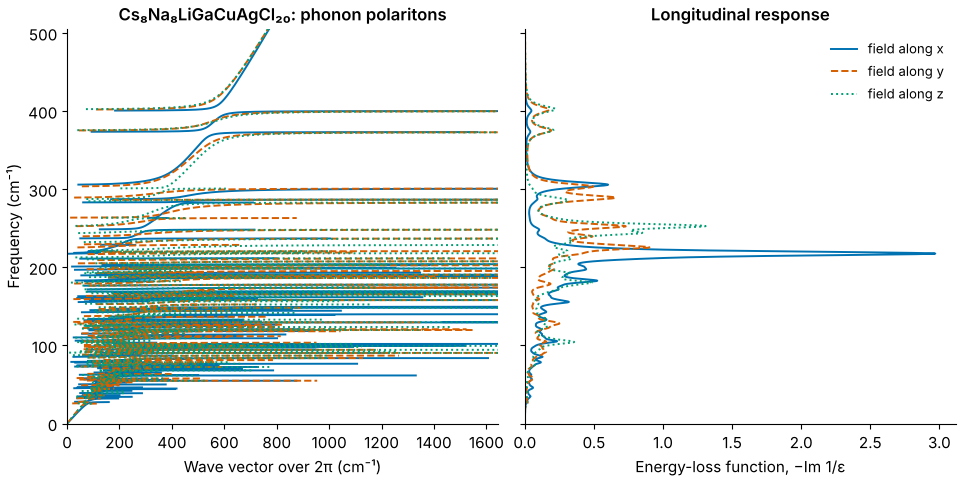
Left: the dispersion of light in polymorph F2 of Cs8Na8LiGaCuAgCl20, without damping, for a field along each Cartesian axis. No wave travels where a curve is missing. Right: the energy-loss function with the assumed widths, which peaks at the longitudinal frequencies.

The widest ranges over which it is hyperbolic without a break, on a grid with steps of 0.08 cm⁻¹, are 189–229, 248–259 and 174–182 cm⁻¹.
